# Infrared spectrum and reflectivity: Ca3Sc2Cr2S3F18, polymorph F1

The nominal charges in Ca3Sc2Cr2S3F18 are Ca +2, Sc +3, Cr +6, S -2 and F -1.

The state of this polymorph that was run is F1-1.

## The lines

A vibration absorbs infrared light if it moves charge. Its dipole p is the sum over the atoms of the Born charge times the mass-weighted eigenvector over the root of the mass. The modes are from r²SCAN+rVV10 with a Hubbard U of 3.11 eV on Cr and the Born charges from HSE06, both in our DFT code. A line's strength, averaged over directions, is 974.88 |p|² in km/mol of cells, with p in e/√amu. For the strongest, at 538 cm⁻¹ (A), that is 974.88 × 0.68514 = 667.9 km/mol, or 334.0 for each of the cell's 2 formula units.

The log of the vibrations tells of the spins and the U.

| cm⁻¹ | µm | Symmetry | Strength (km/mol per formula unit) | Share of all (%) | Share along x, y, z (%) | Kinetic energy and motion |
| --- | --- | --- | --- | --- | --- | --- |
| 43.6 | 229.5 | A | 0.482 | 0.0 | 45 37 18 | S 85% |
| 56.8 | 176.0 | A | 1.56 | 0.0 | 49 22 29 | S 51%, F 30% |
| 58.9 | 169.7 | A | 23.5 | 0.3 | 99 0 0 | F 52%, Ca 17% |
| 64.2 | 155.9 | A | 4.47 | 0.0 | 91 3 5 | S 56%, F 25% |
| 66.9 | 149.6 | A | 1.82 | 0.0 | 54 19 27 | F 49%, S 18%, Cr 17% |
| 76.9 | 130.0 | A | 2.46 | 0.0 | 97 2 1 | S 43%, F 33%, Ca 15% |
| 78.9 | 126.8 | A | 2.38 | 0.0 | 40 2 59 | F 59% |
| 87.6 | 114.1 | A | 3.51 | 0.0 | 0 92 8 | F 63% |
| 88.8 | 112.6 | A | 1.88 | 0.0 | 29 2 70 | F 61%, S 24% |
| 89.7 | 111.4 | A | 4.44 | 0.0 | 4 2 94 | F 53%, S 33% |
| 93.4 | 107.0 | A | 2.22 | 0.0 | 0 18 82 | F 65%, S 15% |
| 95.5 | 104.7 | A | 5.81 | 0.1 | 95 1 4 | F 50%, S 20%, Ca 16% |
| 96.0 | 104.1 | A | 2.83 | 0.0 | 16 78 6 | F 65% |
| 98.8 | 101.2 | A | 0.747 | 0.0 | 7 15 78 | F 48%, S 27% |
| 100.8 | 99.2 | A | 4.13 | 0.0 | 52 38 9 | F 58%, S 16%, Ca 16% |
| 102.6 | 97.5 | A | 0.796 | 0.0 | 97 0 2 | F 40%, S 38% |
| 107.4 | 93.1 | A | 7.58 | 0.1 | 68 5 27 | F 51%, S 25% |
| 110.4 | 90.6 | A | 5.84 | 0.1 | 46 51 4 | F 63%, Ca 17% |
| 113.5 | 88.1 | A | 1.96 | 0.0 | 1 51 48 | F 76% |
| 114.4 | 87.4 | A | 14.8 | 0.2 | 86 3 11 | F 70% |
| 117.1 | 85.4 | A | 1.72 | 0.0 | 49 28 23 | F 50%, Ca 17%, S 16% |
| 122.1 | 81.9 | A | 5.95 | 0.1 | 4 36 60 | F 71% |
| 124.0 | 80.6 | A | 14.0 | 0.2 | 66 33 0 | F 67%, Ca 16% |
| 125.6 | 79.6 | A | 12.6 | 0.1 | 2 78 20 | F 65%, Ca 18% |
| 132.4 | 75.6 | A | 3.16 | 0.0 | 17 83 0 | F 75% |
| 135.5 | 73.8 | A | 9.60 | 0.1 | 18 50 32 | F 81% |
| 137.9 | 72.5 | A | 16.5 | 0.2 | 51 29 19 | F 75%, Ca 16% |
| 141.4 | 70.7 | A | 7.98 | 0.1 | 4 1 95 | F 65% |
| 143.4 | 69.7 | A | 11.8 | 0.1 | 38 61 2 | F 64%, Ca 22% |
| 146.0 | 68.5 | A | 16.7 | 0.2 | 1 11 88 | F 70%, Ca 16% |
| 147.9 | 67.6 | A | 1.90 | 0.0 | 2 75 23 | F 75% |
| 150.1 | 66.6 | A | 10.0 | 0.1 | 56 40 4 | F 71%, Ca 16% |
| 153.9 | 65.0 | A | 1.23 | 0.0 | 4 79 18 | F 62%, Ca 20% |
| 156.7 | 63.8 | A | 13.5 | 0.1 | 10 57 33 | F 75% |
| 157.4 | 63.5 | A | 7.20 | 0.1 | 36 15 49 | F 71% |
| 160.9 | 62.2 | A | 4.46 | 0.0 | 25 66 9 | S 78%, F 15% |
| 161.5 | 61.9 | A | 20.2 | 0.2 | 79 1 20 | F 76% |
| 162.4 | 61.6 | A | 6.24 | 0.1 | 3 79 18 | F 66% |
| 165.1 | 60.6 | A | 33.6 | 0.4 | 15 66 19 | S 50%, F 32% |
| 168.1 | 59.5 | A | 23.8 | 0.3 | 11 36 54 | F 54%, Ca 38% |
| 170.2 | 58.8 | A | 10.3 | 0.1 | 98 0 2 | F 59%, S 19% |
| 171.5 | 58.3 | A | 11.9 | 0.1 | 29 49 22 | F 57%, S 18%, Ca 16% |
| 175.3 | 57.1 | A | 6.69 | 0.1 | 12 18 69 | F 61%, Ca 29% |
| 178.1 | 56.1 | A | 8.98 | 0.1 | 8 37 55 | F 63% |
| 180.5 | 55.4 | A | 9.43 | 0.1 | 57 23 20 | F 57%, Ca 32% |
| 181.3 | 55.2 | A | 13.3 | 0.1 | 8 75 17 | F 59%, Ca 23% |
| 183.4 | 54.5 | A | 20.0 | 0.2 | 32 9 59 | F 61%, Ca 24% |
| 185.3 | 54.0 | A | 0.235 | 0.0 | 98 0 1 | F 68%, Ca 17% |
| 191.0 | 52.4 | A | 16.1 | 0.2 | 86 0 13 | F 63%, Ca 19% |
| 192.4 | 52.0 | A | 2.95 | 0.0 | 59 39 2 | F 78% |
| 193.5 | 51.7 | A | 23.8 | 0.3 | 7 26 68 | F 78% |
| 193.9 | 51.6 | A | 25.8 | 0.3 | 95 0 5 | F 70%, Ca 17% |
| 197.0 | 50.8 | A | 34.5 | 0.4 | 43 9 48 | F 60%, Ca 24% |
| 201.5 | 49.6 | A | 21.4 | 0.2 | 1 9 90 | F 72% |
| 203.7 | 49.1 | A | 4.49 | 0.0 | 2 60 38 | F 66% |
| 205.0 | 48.8 | A | 17.4 | 0.2 | 89 0 11 | F 62%, S 15% |
| 206.9 | 48.3 | A | 44.2 | 0.5 | 40 55 5 | F 43%, S 25%, Ca 22% |
| 208.9 | 47.9 | A | 47.3 | 0.5 | 52 0 47 | F 59%, Ca 17% |
| 211.4 | 47.3 | A | 4.06 | 0.0 | 21 29 49 | F 69% |
| 212.1 | 47.1 | A | 7.21 | 0.1 | 35 51 15 | F 64% |
| 215.8 | 46.3 | A | 31.9 | 0.3 | 5 85 10 | F 79% |
| 216.9 | 46.1 | A | 53.5 | 0.6 | 61 38 0 | F 67%, Ca 20% |
| 218.5 | 45.8 | A | 30.7 | 0.3 | 2 75 23 | F 59%, Ca 17% |
| 220.6 | 45.3 | A | 6.35 | 0.1 | 14 59 27 | S 40%, F 38%, Ca 18% |
| 222.6 | 44.9 | A | 4.99 | 0.1 | 14 64 22 | F 67%, Ca 21% |
| 224.7 | 44.5 | A | 8.10 | 0.1 | 68 4 28 | F 71% |
| 228.1 | 43.8 | A | 78.1 | 0.8 | 0 96 4 | F 79% |
| 231.1 | 43.3 | A | 38.0 | 0.4 | 66 4 29 | F 75% |
| 232.0 | 43.1 | A | 57.8 | 0.6 | 13 16 71 | F 73%, Ca 17% |
| 237.0 | 42.2 | A | 24.9 | 0.3 | 55 44 2 | F 72% |
| 238.8 | 41.9 | A | 85.0 | 0.9 | 9 0 90 | F 71%, Ca 17% |
| 239.4 | 41.8 | A | 30.9 | 0.3 | 15 29 56 | F 62%, Ca 24% |
| 242.2 | 41.3 | A | 7.19 | 0.1 | 53 35 12 | F 68%, Ca 21% |
| 243.8 | 41.0 | A | 35.3 | 0.4 | 54 16 31 | F 72% |
| 245.8 | 40.7 | A | 121 | 1.3 | 7 3 89 | F 74%, Ca 17% |
| 246.5 | 40.6 | A | 96.8 | 1.1 | 51 44 5 | F 71%, Ca 21% |
| 248.8 | 40.2 | A | 53.5 | 0.6 | 84 1 15 | F 76% |
| 254.2 | 39.3 | A | 75.1 | 0.8 | 22 58 20 | F 71% |
| 256.4 | 39.0 | A | 16.2 | 0.2 | 32 68 0 | F 74%, Ca 16% |
| 262.8 | 38.1 | A | 146 | 1.6 | 70 0 30 | F 78%, Ca 15% |
| 266.0 | 37.6 | A | 103 | 1.1 | 1 40 59 | F 76% |
| 267.1 | 37.4 | A | 36.9 | 0.4 | 36 3 61 | F 75% |
| 271.9 | 36.8 | A | 42.7 | 0.5 | 60 1 39 | F 63%, Ca 22% |
| 273.6 | 36.6 | A | 60.0 | 0.7 | 78 20 2 | F 67%, Ca 24% |
| 275.5 | 36.3 | A | 60.1 | 0.7 | 0 100 0 | F 59%, Ca 24% |
| 276.5 | 36.2 | A | 53.3 | 0.6 | 48 4 48 | F 79% |
| 280.2 | 35.7 | A | 40.4 | 0.4 | 28 55 17 | F 41%, S 38%, Ca 15% |
| 280.8 | 35.6 | A | 53.7 | 0.6 | 58 40 2 | F 44%, S 40% |
| 282.0 | 35.5 | A | 12.3 | 0.1 | 76 0 23 | F 59%, Ca 24% |
| 284.0 | 35.2 | A | 84.5 | 0.9 | 5 5 90 | F 75%, Ca 18% |
| 285.9 | 35.0 | A | 24.3 | 0.3 | 1 1 98 | F 68%, Ca 23% |
| 291.3 | 34.3 | A | 31.5 | 0.3 | 40 49 11 | S 66%, F 25% |
| 296.4 | 33.7 | A | 7.16 | 0.1 | 44 21 35 | F 75% |
| 297.1 | 33.7 | A | 26.4 | 0.3 | 73 15 12 | F 60%, Ca 22% |
| 298.5 | 33.5 | A | 3.36 | 0.0 | 40 60 0 | F 70% |
| 302.0 | 33.1 | A | 72.9 | 0.8 | 3 22 74 | F 73%, Ca 16% |
| 304.6 | 32.8 | A | 84.7 | 0.9 | 2 98 0 | F 76% |
| 307.4 | 32.5 | A | 32.8 | 0.4 | 42 32 27 | F 78% |
| 308.4 | 32.4 | A | 1.71 | 0.0 | 28 0 71 | F 72% |
| 311.6 | 32.1 | A | 148 | 1.6 | 0 95 5 | F 69%, Ca 15% |
| 316.6 | 31.6 | A | 2.25 | 0.0 | 74 19 7 | F 77% |
| 319.0 | 31.4 | A | 55.0 | 0.6 | 7 8 85 | F 82% |
| 320.6 | 31.2 | A | 44.2 | 0.5 | 100 0 0 | F 77% |
| 322.9 | 31.0 | A | 21.5 | 0.2 | 67 25 9 | F 80% |
| 326.0 | 30.7 | A | 64.2 | 0.7 | 31 66 3 | F 78% |
| 328.2 | 30.5 | A | 58.6 | 0.6 | 73 25 2 | F 80% |
| 333.2 | 30.0 | A | 4.72 | 0.1 | 67 16 18 | F 74% |
| 333.9 | 29.9 | A | 100 | 1.1 | 27 5 67 | F 78% |
| 339.2 | 29.5 | A | 175 | 1.9 | 3 77 20 | F 73% |
| 340.4 | 29.4 | A | 24.4 | 0.3 | 14 9 78 | F 72%, Ca 16% |
| 346.4 | 28.9 | A | 28.5 | 0.3 | 27 13 60 | F 72% |
| 355.1 | 28.2 | A | 178 | 1.9 | 52 9 39 | F 53%, Sc 29%, Ca 15% |
| 358.5 | 27.9 | A | 14.2 | 0.2 | 23 76 1 | F 71% |
| 359.8 | 27.8 | A | 122 | 1.3 | 17 82 1 | F 56%, Sc 31% |
| 361.8 | 27.6 | A | 72.2 | 0.8 | 5 52 43 | F 64% |
| 370.7 | 27.0 | A | 3.73 | 0.0 | 0 47 53 | F 64%, Sc 16% |
| 377.0 | 26.5 | A | 92.8 | 1.0 | 11 3 86 | F 64% |
| 377.3 | 26.5 | A | 55.9 | 0.6 | 95 1 3 | F 75% |
| 382.0 | 26.2 | A | 20.1 | 0.2 | 29 68 4 | S 64%, F 29% |
| 386.7 | 25.9 | A | 134 | 1.5 | 42 28 31 | F 70%, Sc 15% |
| 389.1 | 25.7 | A | 34.9 | 0.4 | 12 66 22 | F 64% |
| 396.2 | 25.2 | A | 31.2 | 0.3 | 2 44 54 | F 77% |
| 401.0 | 24.9 | A | 1.27 | 0.0 | 20 61 19 | F 74% |
| 407.0 | 24.6 | A | 20.1 | 0.2 | 0 31 69 | F 73% |
| 412.5 | 24.2 | A | 118 | 1.3 | 71 20 9 | F 84%; stretches Sc–F and Cr–F |
| 416.3 | 24.0 | A | 106 | 1.2 | 88 1 11 | F 81% |
| 418.6 | 23.9 | A | 17.1 | 0.2 | 93 7 1 | S 95% |
| 420.8 | 23.8 | A | 43.9 | 0.5 | 81 0 19 | F 76%, Cr 19% |
| 423.7 | 23.6 | A | 122 | 1.3 | 0 51 49 | F 71%, Sc 21%; stretches Sc–F |
| 434.2 | 23.0 | A | 267 | 2.9 | 11 0 88 | F 78% |
| 435.7 | 23.0 | A | 93.3 | 1.0 | 1 99 0 | F 67%; stretches Sc–F |
| 436.9 | 22.9 | A | 115 | 1.2 | 93 1 6 | F 71%, Sc 17%; stretches Sc–F |
| 441.9 | 22.6 | A | 100 | 1.1 | 18 23 59 | F 78%; stretches Sc–F and Cr–F |
| 443.1 | 22.6 | A | 31.7 | 0.3 | 45 55 0 | S 80%, F 17% |
| 447.4 | 22.4 | A | 305 | 3.3 | 40 0 60 | F 80%; stretches Sc–F |
| 457.0 | 21.9 | A | 68.7 | 0.7 | 31 64 5 | F 75%, Sc 19%; stretches Sc–F |
| 464.0 | 21.6 | A | 124 | 1.3 | 21 52 27 | F 62%, S 17%; stretches Sc–F and Cr–F |
| 467.3 | 21.4 | A | 48.1 | 0.5 | 4 22 74 | S 61%, F 31% |
| 468.6 | 21.3 | A | 177 | 1.9 | 76 22 2 | F 59%; stretches Sc–F and Cr–F |
| 469.8 | 21.3 | A | 224 | 2.4 | 28 9 63 | F 73%; stretches Sc–F |
| 476.1 | 21.0 | A | 60.6 | 0.7 | 4 1 96 | F 61%, Sc 27%; stretches Sc–F |
| 481.1 | 20.8 | A | 37.9 | 0.4 | 12 86 2 | F 74%, Cr 18%; stretches Cr–F and Sc–F |
| 484.8 | 20.6 | A | 189 | 2.1 | 64 18 17 | F 63%, Cr 26%; stretches Cr–F and Sc–F |
| 490.0 | 20.4 | A | 192 | 2.1 | 74 2 23 | F 78%, Cr 16%; stretches Cr–F |
| 491.1 | 20.4 | A | 149 | 1.6 | 86 14 0 | F 60%, Sc 24%, Cr 15%; stretches Sc–F and Cr–F |
| 500.3 | 20.0 | A | 12.1 | 0.1 | 3 53 44 | S 97% |
| 501.2 | 20.0 | A | 176 | 1.9 | 12 37 51 | F 73%, Cr 19%; stretches Cr–F and Sc–F |
| 504.0 | 19.8 | A | 324 | 3.5 | 2 38 60 | F 70%, Cr 26%; stretches Cr–F |
| 518.1 | 19.3 | A | 73.1 | 0.8 | 7 14 79 | S 77%, F 16% |
| 520.4 | 19.2 | A | 188 | 2.0 | 16 2 83 | F 57%, S 21%, Cr 16%; stretches Cr–F |
| 521.6 | 19.2 | A | 113 | 1.2 | 86 5 10 | F 66%, Cr 22%; stretches Cr–F |
| 526.3 | 19.0 | A | 148 | 1.6 | 33 53 15 | F 72%, Cr 19%; stretches Cr–F |
| 535.4 | 18.7 | A | 96.8 | 1.0 | 67 0 33 | F 68%, Cr 25%; stretches Cr–F |
| 537.8 | 18.6 | A | 334 | 3.6 | 46 40 14 | F 70%, Cr 23%; stretches Cr–F |
| 549.0 | 18.2 | A | 245 | 2.7 | 37 62 1 | F 77%, Cr 16%; stretches Cr–F |
| 556.7 | 18.0 | A | 106 | 1.2 | 1 18 81 | F 75%, Cr 18%; stretches Cr–F |
| 565.9 | 17.7 | A | 280 | 3.0 | 2 94 4 | F 83%; stretches Cr–F and Sc–F |
| 570.2 | 17.5 | A | 7.21 | 0.1 | 0 54 46 | F 86%; stretches Sc–F and Cr–F |
| 582.1 | 17.2 | A | 0.631 | 0.0 | 89 11 0 | F 89%; stretches Cr–F |
| 585.1 | 17.1 | A | 182 | 2.0 | 18 69 13 | F 87%; stretches Cr–F and Sc–F |
| 589.9 | 17.0 | A | 44.1 | 0.5 | 10 27 63 | F 82%; stretches Cr–F |
| 590.8 | 16.9 | A | 71.5 | 0.8 | 19 71 9 | F 80%; stretches Sc–F and Cr–F |
| 608.8 | 16.4 | A | 74.5 | 0.8 | 24 11 65 | F 73%, Cr 21%; stretches Cr–F |
| 620.5 | 16.1 | A | 45.6 | 0.5 | 23 76 1 | F 67%, Cr 26%; stretches Cr–F |
| 632.2 | 15.8 | A | 120 | 1.3 | 1 65 34 | F 82%; stretches Cr–F |

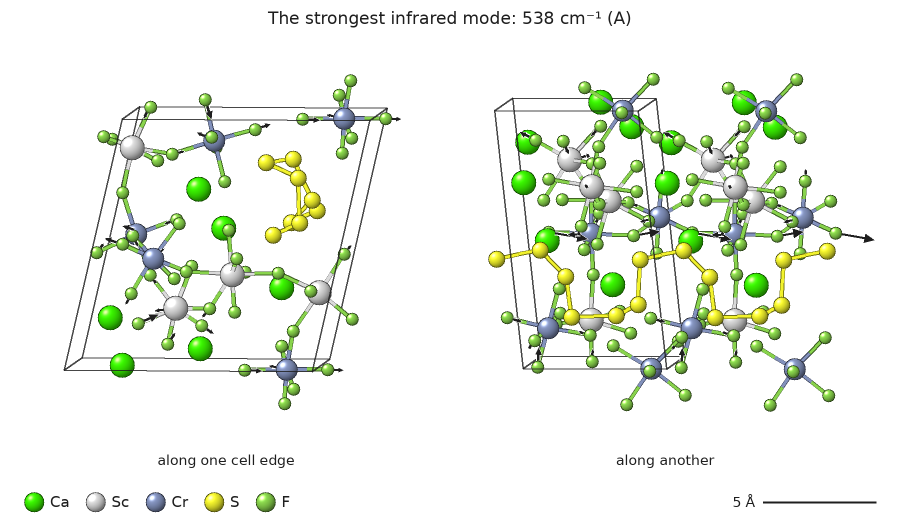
The strongest infrared mode of polymorph F1 of Ca3Sc2Cr2S3F18, at 538 cm⁻¹ (A). Its kinetic energy and motion: F 70%, Cr 23%; stretches Cr–F. The arrows give the atoms' displacements, much enlarged and seen along two edges of the cell. Those under 15% of the largest are left out.

## The spectrum

A line's oscillator tensor is S(αβ) = 4π(e²/4πε₀) p(α) p(β)/V, with e²/4πε₀ = 14.400 eV Å and V = 813.84 Å³, times 521.47² to put it in cm⁻². With ε∞, from the permittivity's run, in the last row:

| cm⁻¹ | S xx | yy | zz | yz | xz | xy |
| --- | --- | --- | --- | --- | --- | --- |
| 43.6 | 27 | 22 | 11 | 15 | -17 | -24 |
| 56.8 | 95 | 43 | 55 | -49 | -73 | 64 |
| 58.9 | 2903 | 4 | 13 | -8 | -196 | 111 |
| 64.2 | 507 | 18 | 30 | 23 | 123 | 94 |
| 66.9 | 123 | 42 | 61 | 51 | 87 | 72 |
| 76.9 | 296 | 8 | 2 | -4 | -23 | 47 |
| 78.9 | 117 | 5 | 173 | 30 | 142 | 24 |
| 87.6 | 0 | 402 | 33 | -115 | 3 | -12 |
| 88.8 | 67 | 4 | 163 | -25 | 104 | -16 |
| 89.7 | 20 | 12 | 519 | 78 | -101 | -15 |
| 93.4 | 0 | 49 | 226 | 105 | 4 | 2 |
| 95.5 | 688 | 4 | 28 | -11 | 140 | -54 |
| 96.0 | 57 | 273 | 22 | 78 | 35 | 124 |
| 98.8 | 6 | 14 | 73 | 32 | 21 | 9 |
| 100.8 | 267 | 197 | 48 | 97 | -113 | -229 |
| 102.6 | 96 | 0 | 2 | 1 | -15 | -5 |
| 107.4 | 643 | 45 | 252 | 107 | -403 | -171 |
| 110.4 | 331 | 367 | 26 | 98 | 93 | 348 |
| 113.5 | 2 | 124 | 116 | 120 | 17 | 17 |
| 114.4 | 1584 | 46 | 203 | -97 | -567 | 270 |
| 117.1 | 105 | 61 | 48 | 54 | 71 | 80 |
| 122.1 | 29 | 264 | 446 | -343 | -113 | 87 |
| 124.0 | 1152 | 575 | 6 | -61 | -86 | 814 |
| 125.6 | 34 | 1221 | 312 | 617 | 103 | 204 |
| 132.4 | 68 | 323 | 0 | 0 | 0 | 149 |
| 135.5 | 218 | 595 | 377 | -474 | -287 | 360 |
| 137.9 | 1054 | 595 | 399 | -487 | -648 | 792 |
| 141.4 | 42 | 10 | 938 | 95 | -199 | -20 |
| 143.4 | 553 | 883 | 23 | -143 | -113 | 699 |
| 146.0 | 26 | 219 | 1821 | -631 | -218 | 75 |
| 147.9 | 5 | 176 | 55 | 99 | 16 | 29 |
| 150.1 | 691 | 495 | 54 | -164 | -194 | 585 |
| 153.9 | 6 | 119 | 27 | 57 | -12 | -26 |
| 156.7 | 166 | 960 | 554 | -729 | -303 | 399 |
| 157.4 | 321 | 137 | 436 | 245 | -374 | -210 |
| 160.9 | 137 | 365 | 50 | -135 | 83 | -224 |
| 161.5 | 1973 | 34 | 496 | -130 | 989 | -259 |
| 162.4 | 21 | 612 | 141 | 294 | -54 | -112 |
| 165.1 | 623 | 2744 | 799 | 1481 | 706 | 1308 |
| 168.1 | 314 | 1059 | 1586 | 1296 | -705 | -576 |
| 170.2 | 1251 | 6 | 25 | -12 | 176 | -87 |
| 171.5 | 435 | 720 | 323 | 482 | 375 | 560 |
| 175.3 | 102 | 152 | 576 | 295 | 242 | 124 |
| 178.1 | 85 | 416 | 613 | 505 | 228 | 188 |
| 180.5 | 668 | 271 | 231 | 250 | 393 | 425 |
| 181.3 | 136 | 1230 | 279 | -586 | -194 | 408 |
| 183.4 | 790 | 225 | 1467 | 574 | -1076 | -422 |
| 185.3 | 29 | 0 | 0 | 0 | 3 | -2 |
| 191.0 | 1722 | 7 | 265 | -43 | 675 | -111 |
| 192.4 | 216 | 144 | 7 | 31 | -38 | -176 |
| 193.5 | 199 | 760 | 1997 | 1232 | 630 | 389 |
| 193.9 | 3022 | 6 | 169 | 33 | -714 | -139 |
| 197.0 | 1833 | 368 | 2072 | -874 | 1949 | -822 |
| 201.5 | 14 | 244 | 2396 | -765 | 185 | -59 |
| 203.7 | 9 | 335 | 213 | 267 | -43 | -54 |
| 205.0 | 1921 | 6 | 230 | 38 | 665 | 110 |
| 206.9 | 2203 | 3015 | 268 | 898 | 768 | 2577 |
| 208.9 | 3068 | 15 | 2781 | -203 | -2921 | 213 |
| 211.4 | 108 | 148 | 247 | -191 | 163 | -126 |
| 212.1 | 311 | 452 | 130 | -243 | 202 | -375 |
| 215.8 | 199 | 3357 | 403 | 1163 | -283 | -818 |
| 216.9 | 4074 | 2540 | 20 | 226 | 287 | 3217 |
| 218.5 | 78 | 2853 | 876 | 1581 | 262 | 472 |
| 220.6 | 111 | 462 | 215 | 315 | -155 | -227 |
| 222.6 | 84 | 397 | 138 | -234 | -107 | 182 |
| 224.7 | 681 | 41 | 282 | -108 | -438 | 167 |
| 228.1 | 19 | 9261 | 410 | -1948 | -88 | 416 |
| 231.1 | 3126 | 209 | 1377 | 536 | -2075 | -808 |
| 232.0 | 951 | 1126 | 5091 | 2394 | -2200 | -1035 |
| 237.0 | 1691 | 1346 | 50 | 260 | -291 | -1509 |
| 238.8 | 981 | 38 | 9522 | -600 | -3056 | 192 |
| 239.4 | 571 | 1100 | 2158 | -1541 | 1110 | -792 |
| 242.2 | 472 | 315 | 105 | -181 | 222 | -385 |
| 243.8 | 2357 | 685 | 1336 | 957 | 1775 | 1271 |
| 245.8 | 1100 | 488 | 13458 | -2563 | -3847 | 733 |
| 246.5 | 6128 | 5336 | 546 | 1707 | -1829 | -5719 |
| 248.8 | 5561 | 49 | 1022 | 224 | 2384 | 523 |
| 254.2 | 2029 | 5401 | 1881 | 3188 | -1954 | -3310 |
| 256.4 | 650 | 1361 | 0 | -1 | 1 | -941 |
| 262.8 | 12713 | 32 | 5387 | 412 | -8276 | -633 |
| 266.0 | 183 | 5061 | 7562 | -6187 | 1177 | -963 |
| 267.1 | 1632 | 133 | 2816 | -612 | 2144 | -466 |
| 271.9 | 3167 | 74 | 2052 | -391 | 2549 | -485 |
| 273.6 | 5773 | 1523 | 146 | -472 | 919 | -2965 |
| 275.5 | 8 | 7446 | 6 | -213 | -7 | 244 |
| 276.5 | 3163 | 247 | 3206 | 890 | 3184 | 884 |
| 280.2 | 1406 | 2748 | 860 | 1537 | -1100 | -1966 |
| 280.8 | 3867 | 2678 | 115 | 556 | -668 | -3218 |
| 282.0 | 1163 | 7 | 355 | -50 | -643 | 91 |
| 284.0 | 537 | 491 | 9456 | 2156 | 2254 | 514 |
| 285.9 | 35 | 32 | 2943 | 308 | 320 | 33 |
| 291.3 | 1565 | 1920 | 423 | 901 | 814 | 1734 |
| 296.4 | 391 | 189 | 308 | -241 | -347 | 272 |
| 297.1 | 2394 | 480 | 406 | 441 | 986 | 1072 |
| 298.5 | 167 | 250 | 0 | -7 | -6 | 204 |
| 302.0 | 293 | 2023 | 6720 | 3687 | 1404 | 770 |
| 304.6 | 206 | 10273 | 22 | 475 | 67 | 1453 |
| 307.4 | 1699 | 1286 | 1089 | 1183 | -1360 | -1478 |
| 308.4 | 60 | 0 | 151 | -6 | 96 | -4 |
| 311.6 | 4 | 17408 | 898 | -3953 | 60 | -266 |
| 316.6 | 207 | 53 | 18 | -31 | -62 | 105 |
| 319.0 | 471 | 571 | 5774 | 1816 | -1649 | -519 |
| 320.6 | 5452 | 17 | 9 | 12 | 216 | 304 |
| 322.9 | 1779 | 658 | 235 | 394 | -647 | -1082 |
| 326.0 | 2472 | 5231 | 256 | -1157 | -795 | 3596 |
| 328.2 | 5318 | 1790 | 163 | -540 | -931 | 3085 |
| 333.2 | 390 | 92 | 103 | 97 | 200 | 189 |
| 333.9 | 3380 | 679 | 8354 | -2382 | -5313 | 1515 |
| 339.2 | 689 | 16773 | 4254 | 8447 | -1712 | -3399 |
| 340.4 | 412 | 257 | 2354 | 778 | -985 | -326 |
| 346.4 | 962 | 462 | 2114 | 988 | 1426 | 667 |
| 355.1 | 11408 | 2034 | 8644 | 4193 | 9930 | 4817 |
| 358.5 | 412 | 1339 | 9 | 109 | 61 | 743 |
| 359.8 | 2585 | 12395 | 134 | -1288 | -588 | 5661 |
| 361.8 | 421 | 4693 | 3837 | -4244 | -1271 | 1406 |
| 370.7 | 1 | 215 | 247 | 230 | 17 | 16 |
| 377.0 | 1315 | 327 | 9862 | -1797 | -3602 | 656 |
| 377.3 | 6592 | 95 | 242 | 151 | 1263 | 790 |
| 382.0 | 715 | 1682 | 93 | 396 | 258 | 1096 |
| 386.7 | 6979 | 4571 | 5070 | -4814 | 5948 | -5648 |
| 389.1 | 523 | 2856 | 945 | -1643 | -703 | 1222 |
| 396.2 | 87 | 1689 | 2098 | 1882 | -428 | -384 |
| 401.0 | 32 | 96 | 30 | 54 | -31 | -55 |
| 407.0 | 7 | 775 | 1711 | -1151 | -109 | 73 |
| 412.5 | 10434 | 2902 | 1336 | 1969 | -3734 | -5503 |
| 416.3 | 11574 | 127 | 1455 | 430 | 4103 | 1212 |
| 418.6 | 1964 | 142 | 11 | -39 | 147 | -529 |
| 420.8 | 4414 | 0 | 1025 | -18 | -2127 | 37 |
| 423.7 | 17 | 7737 | 7440 | -7587 | 361 | -368 |
| 434.2 | 3782 | 71 | 29313 | -1443 | -10530 | 518 |
| 435.7 | 127 | 11440 | 9 | -317 | -33 | 1206 |
| 436.9 | 13299 | 105 | 825 | -295 | 3313 | -1184 |
| 441.9 | 2201 | 2885 | 7375 | 4613 | -4029 | -2520 |
| 443.1 | 1757 | 2169 | 3 | -81 | -73 | 1952 |
| 447.4 | 15037 | 0 | 22774 | 75 | 18505 | 61 |
| 457.0 | 2663 | 5463 | 398 | -1475 | -1030 | 3814 |
| 464.0 | 3245 | 8042 | 4112 | 5750 | -3653 | -5108 |
| 467.3 | 241 | 1298 | 4424 | -2396 | 1033 | -559 |
| 468.6 | 16702 | 4921 | 357 | 1326 | -2443 | -9066 |
| 469.8 | 7687 | 2570 | 17522 | -6710 | -11606 | 4444 |
| 476.1 | 265 | 64 | 7194 | 679 | -1380 | -130 |
| 481.1 | 558 | 4034 | 108 | -660 | -246 | 1500 |
| 484.8 | 15131 | 4280 | 4079 | -4178 | 7856 | -8047 |
| 490.0 | 17757 | 592 | 5504 | 1806 | 9886 | 3243 |
| 491.1 | 15797 | 2654 | 17 | -210 | -512 | 6475 |
| 500.3 | 38 | 800 | 658 | 726 | 158 | 175 |
| 501.2 | 2672 | 8119 | 11057 | -9475 | 5436 | -4658 |
| 504.0 | 756 | 15194 | 24292 | 19212 | 4286 | 3390 |
| 518.1 | 634 | 1256 | 7174 | 3002 | -2132 | -892 |
| 520.4 | 3669 | 356 | 19275 | 2620 | -8409 | -1143 |
| 521.6 | 11964 | 633 | 1382 | 936 | 4067 | 2752 |
| 526.3 | 6003 | 9677 | 2718 | -5129 | 4039 | -7622 |
| 535.4 | 7984 | 15 | 4005 | -244 | 5655 | -345 |
| 537.8 | 18943 | 16693 | 5788 | -9830 | -10471 | 17783 |
| 549.0 | 11256 | 18793 | 325 | -2472 | 1913 | -14545 |
| 556.7 | 69 | 2408 | 10729 | -5083 | -862 | 409 |
| 565.9 | 742 | 32580 | 1383 | 6712 | -1013 | -4918 |
| 570.2 | 0 | 482 | 412 | -446 | 7 | -8 |
| 582.1 | 70 | 8 | 0 | 1 | 2 | 24 |
| 585.1 | 4051 | 15582 | 2889 | 6710 | -3421 | -7945 |
| 589.9 | 555 | 1498 | 3423 | -2265 | 1378 | -912 |
| 590.8 | 1710 | 6326 | 831 | 2293 | 1192 | 3289 |
| 608.8 | 2212 | 1030 | 5999 | 2486 | 3643 | 1510 |
| 620.5 | 1320 | 4300 | 42 | -426 | -236 | 2382 |
| 632.2 | 144 | 9738 | 5042 | -7007 | -853 | 1185 |
| ε∞ | 2.830 | 2.351 | 2.438 | -0.009 | 0.012 | -0.006 |

Each line is a damped oscillator, which adds S/(ω₀² − ω² − iγω) to ε∞. A harmonic calculation gives no γ, so for drawing and tabulating the curves it is set to 3 cm⁻¹ plus 2% of ω₀, which is a setting and not a result. The peaks' heights rest on that, and their areas don't. With the complex index N = √ε, the reflectivity at normal incidence is |(N − 1)/(N + 1)|² and the absorption coefficient is 4πω Im N, with ω in cm⁻¹. Where a line is strong enough for its longitudinal frequency to lie well above it compared with the damping, the real part of the permittivity along its polarisation is negative over much of the range between the two, so light of that polarisation is strongly reflected there (a reststrahlen band), with a peak reflectivity that depends on the assumed damping. The permittivity has off-diagonal entries, which mix the polarisations, so these curves from its diagonal are approximate.

| cm⁻¹ | ε xx (real, imaginary) | ε yy (real, imaginary) | ε zz (real, imaginary) | Reflectivity along x, y, z (%) | Mean absorption (cm⁻¹) |
| --- | --- | --- | --- | --- | --- |
| 8 | 7.58, 0.02 | 5.87, 0.00 | 6.12, 0.00 | 21.8 17.3 18.0 | 0.157 |
| 16 | 7.66, 0.03 | 5.89, 0.01 | 6.13, 0.01 | 22.0 17.3 18.0 | 0.667 |
| 24 | 7.81, 0.06 | 5.92, 0.02 | 6.17, 0.02 | 22.4 17.4 18.1 | 1.68 |
| 32 | 8.08, 0.10 | 5.97, 0.02 | 6.22, 0.02 | 23.0 17.6 18.3 | 3.70 |
| 40 | 8.61, 0.23 | 6.06, 0.06 | 6.31, 0.05 | 24.2 17.8 18.5 | 10.0 |
| 48 | 9.58, 0.54 | 6.05, 0.07 | 6.37, 0.06 | 26.2 17.8 18.7 | 22.6 |
| 56 | 13.43, 4.59 | 6.21, 0.22 | 6.55, 0.29 | 34.3 18.3 19.2 | 168 |
| 64 | 3.43, 3.81 | 6.25, 0.19 | 6.56, 0.28 | 19.4 18.4 19.2 | 272 |
| 72 | 5.26, 0.76 | 6.32, 0.12 | 6.64, 0.18 | 15.7 18.6 19.5 | 67.0 |
| 80 | 5.59, 0.85 | 6.65, 0.20 | 6.71, 0.58 | 16.8 19.5 19.7 | 110 |
| 88 | 6.83, 0.60 | 6.54, 1.13 | 7.36, 1.44 | 20.0 19.6 21.9 | 221 |
| 96 | 6.80, 1.96 | 6.53, 0.94 | 6.03, 0.75 | 21.0 19.4 18.0 | 284 |
| 104 | 7.18, 1.29 | 6.59, 0.51 | 6.63, 0.46 | 21.3 19.4 19.5 | 186 |
| 112 | 7.23, 2.50 | 6.79, 1.00 | 6.86, 0.71 | 22.6 20.2 20.2 | 369 |
| 120 | 6.11, 1.41 | 7.71, 1.20 | 7.11, 0.85 | 18.7 22.5 20.9 | 331 |
| 128 | 5.78, 1.06 | 5.84, 1.83 | 6.87, 0.74 | 17.5 18.6 20.2 | 394 |
| 136 | 7.04, 1.70 | 6.55, 1.99 | 7.82, 1.49 | 21.3 20.5 22.9 | 552 |
| 144 | 6.43, 1.43 | 6.36, 1.96 | 7.26, 2.58 | 19.6 20.0 22.8 | 686 |
| 152 | 6.95, 1.31 | 6.74, 1.56 | 6.62, 1.23 | 20.8 20.5 19.9 | 499 |
| 160 | 7.81, 2.72 | 7.29, 2.56 | 7.16, 1.89 | 24.1 22.9 21.8 | 870 |
| 168 | 6.76, 2.41 | 4.85, 3.36 | 6.63, 2.74 | 21.5 19.6 21.7 | 1198 |
| 176 | 6.84, 1.50 | 5.59, 1.68 | 6.93, 1.96 | 20.7 17.7 21.4 | 741 |
| 184 | 7.60, 2.10 | 5.36, 1.59 | 6.77, 2.34 | 23.0 16.9 21.5 | 894 |
| 192 | 8.34, 4.41 | 6.82, 1.41 | 8.17, 2.91 | 27.3 20.5 25.0 | 1215 |
| 200 | 6.66, 3.08 | 7.70, 1.66 | 6.81, 3.60 | 22.4 22.8 23.5 | 1296 |
| 208 | 6.19, 5.28 | 7.83, 3.54 | 6.57, 3.41 | 26.1 25.2 22.8 | 1960 |
| 216 | 5.83, 4.17 | 7.85, 6.35 | 7.02, 2.19 | 23.1 29.9 21.8 | 2068 |
| 224 | 6.22, 2.46 | 6.50, 4.85 | 8.86, 2.46 | 20.4 25.5 25.8 | 1680 |
| 232 | 7.11, 4.05 | 3.11, 4.74 | 9.82, 6.44 | 24.8 22.8 32.0 | 2764 |
| 240 | 7.87, 4.75 | 4.88, 3.52 | 6.84, 9.78 | 27.1 20.1 35.7 | 3180 |
| 248 | 4.89, 8.07 | 4.22, 4.66 | 0.89, 8.50 | 32.2 22.8 37.5 | 4654 |
| 256 | 4.95, 4.85 | 3.51, 4.36 | 3.46, 4.05 | 23.9 21.4 20.3 | 3198 |
| 264 | 3.33, 7.83 | 5.18, 3.68 | 4.53, 7.42 | 32.3 21.0 30.7 | 4220 |
| 272 | 3.16, 6.62 | 5.46, 4.51 | 1.96, 4.87 | 29.1 23.5 24.4 | 4133 |
| 280 | 0.77, 5.41 | 2.72, 5.01 | 3.24, 5.12 | 29.4 24.0 24.2 | 4623 |
| 288 | 1.20, 2.46 | 3.65, 2.57 | 0.03, 4.36 | 14.3 15.1 28.8 | 3605 |
| 296 | 2.35, 2.36 | 5.63, 3.00 | 2.31, 2.56 | 12.5 20.2 13.5 | 2563 |
| 304 | 3.05, 1.75 | 5.99, 6.98 | 1.82, 3.40 | 11.0 29.8 18.1 | 3512 |
| 312 | 4.08, 1.72 | 1.42, 8.23 | 2.71, 2.23 | 13.6 35.8 12.2 | 3803 |
| 320 | 4.85, 3.79 | 1.39, 3.61 | 2.84, 3.01 | 20.8 20.0 15.8 | 3655 |
| 328 | 2.86, 4.18 | 2.09, 4.01 | 3.95, 2.46 | 20.7 20.6 15.4 | 3773 |
| 336 | 2.31, 2.60 | 3.42, 5.04 | 3.09, 4.30 | 13.7 23.8 21.2 | 4179 |
| 344 | 3.56, 1.86 | 0.05, 3.87 | 2.21, 3.01 | 12.6 27.0 15.7 | 3937 |
| 352 | 4.68, 3.34 | 2.39, 2.99 | 3.28, 3.13 | 19.3 15.6 16.7 | 3496 |
| 360 | 2.16, 3.18 | 0.93, 5.82 | 2.09, 3.02 | 16.6 30.2 15.9 | 5103 |
| 368 | 3.30, 1.69 | -0.45, 2.26 | 2.83, 1.97 | 11.4 26.3 11.3 | 3362 |
| 376 | 4.18, 2.95 | 1.24, 1.50 | 3.36, 3.44 | 17.3 7.7 17.9 | 3358 |
| 384 | 3.49, 2.90 | 1.94, 2.29 | 2.57, 2.65 | 16.0 12.0 14.0 | 3540 |
| 392 | 3.05, 1.90 | 1.12, 1.94 | 2.52, 1.95 | 11.5 11.1 10.7 | 3035 |
| 400 | 4.60, 1.51 | 1.74, 1.23 | 3.35, 1.49 | 14.7 5.9 11.0 | 1989 |
| 408 | 6.28, 3.04 | 2.64, 1.34 | 4.44, 1.75 | 21.5 8.4 14.7 | 2389 |
| 416 | 4.12, 5.70 | 3.00, 1.71 | 5.45, 2.43 | 25.9 10.7 18.6 | 3820 |
| 424 | 2.85, 3.44 | 3.00, 2.63 | 6.00, 4.10 | 17.7 14.3 23.2 | 4262 |
| 432 | 4.70, 3.89 | 3.17, 2.82 | 5.98, 7.12 | 20.9 15.3 30.1 | 5168 |
| 440 | 3.22, 5.04 | 1.82, 2.99 | 2.38, 6.68 | 23.9 16.0 30.1 | 6685 |
| 448 | 2.14, 4.94 | 2.10, 1.90 | 0.44, 6.63 | 24.4 9.9 34.0 | 6828 |
| 456 | 2.76, 3.34 | 3.04, 2.47 | 0.84, 3.49 | 17.2 13.7 21.3 | 5198 |
| 464 | 4.09, 4.66 | 2.60, 3.41 | 2.62, 4.50 | 22.7 17.5 22.1 | 5994 |
| 472 | 1.66, 5.31 | 1.51, 2.70 | 0.45, 5.42 | 26.7 14.9 30.5 | 7645 |
| 480 | 3.10, 4.72 | 2.29, 2.38 | 0.35, 3.53 | 22.8 12.5 23.9 | 6242 |
| 488 | 1.44, 7.61 | 2.31, 2.44 | 1.40, 3.38 | 34.2 12.9 18.9 | 7285 |
| 496 | -2.04, 4.68 | 2.99, 2.85 | 2.47, 4.12 | 42.3 15.3 20.7 | 7739 |
| 504 | -0.70, 2.53 | 1.48, 4.22 | 0.32, 6.48 | 29.8 22.7 34.0 | 9013 |
| 512 | 0.98, 2.21 | 1.11, 2.25 | -0.37, 4.23 | 13.4 13.2 30.7 | 6867 |
| 520 | 1.54, 3.82 | 2.28, 2.25 | -1.08, 5.33 | 20.7 11.9 37.1 | 7886 |
| 528 | 0.52, 3.82 | 2.32, 2.96 | -2.15, 3.14 | 24.3 15.4 45.1 | 8551 |
| 536 | -0.05, 4.77 | 2.44, 3.71 | -1.55, 2.53 | 30.5 18.9 40.4 | 9105 |
| 544 | -1.59, 3.33 | 1.77, 3.79 | -1.32, 1.64 | 39.2 20.0 42.4 | 9182 |
| 552 | -1.90, 2.27 | 0.87, 3.93 | -0.53, 1.70 | 46.3 23.3 27.5 | 8994 |
| 560 | -1.27, 1.08 | 1.38, 3.97 | -1.07, 1.71 | 49.9 21.8 37.4 | 8547 |
| 568 | -0.59, 0.73 | -0.84, 4.75 | -0.81, 1.00 | 40.0 34.7 40.3 | 8519 |
| 576 | -0.03, 0.64 | -0.82, 2.67 | -0.28, 0.75 | 19.6 31.2 27.7 | 6413 |
| 584 | 0.20, 0.91 | -0.46, 3.13 | 0.07, 0.98 | 12.4 28.3 15.6 | 6424 |
| 592 | 0.03, 0.76 | -1.56, 2.38 | -0.14, 0.97 | 16.8 41.2 21.0 | 7040 |
| 600 | 0.26, 0.48 | -1.14, 1.17 | 0.10, 0.71 | 9.8 45.3 14.6 | 5303 |
| 608 | 0.45, 0.50 | -0.47, 0.87 | 0.16, 0.93 | 5.5 32.2 13.4 | 4608 |
| 616 | 0.52, 0.39 | -0.01, 0.93 | 0.04, 0.61 | 3.9 17.4 17.2 | 3805 |
| 624 | 0.60, 0.29 | 0.06, 1.11 | 0.33, 0.51 | 2.3 15.9 8.0 | 3347 |
| 632 | 0.75, 0.18 | -0.19, 1.32 | 0.30, 0.68 | 0.8 21.3 9.4 | 3841 |
| 640 | 0.89, 0.13 | -0.45, 0.71 | 0.19, 0.38 | 0.2 35.1 12.3 | 3256 |
| 648 | 1.02, 0.10 | -0.15, 0.35 | 0.38, 0.20 | 0.1 33.6 5.8 | 1966 |
| 656 | 1.13, 0.08 | 0.11, 0.22 | 0.54, 0.14 | 0.1 18.9 2.4 | 1077 |
| 664 | 1.22, 0.07 | 0.31, 0.16 | 0.67, 0.10 | 0.3 8.0 1.0 | 654 |
| 672 | 1.30, 0.06 | 0.47, 0.13 | 0.78, 0.08 | 0.5 3.6 0.4 | 467 |
| 680 | 1.38, 0.06 | 0.60, 0.10 | 0.87, 0.07 | 0.6 1.7 0.1 | 365 |
| 688 | 1.44, 0.05 | 0.71, 0.09 | 0.95, 0.06 | 0.8 0.8 0.0 | 299 |
| 696 | 1.50, 0.05 | 0.80, 0.08 | 1.03, 0.05 | 1.0 0.4 0.0 | 254 |
| 704 | 1.56, 0.04 | 0.88, 0.07 | 1.09, 0.05 | 1.2 0.1 0.1 | 220 |
| 712 | 1.61, 0.04 | 0.96, 0.06 | 1.15, 0.04 | 1.4 0.0 0.1 | 194 |
| 720 | 1.66, 0.03 | 1.02, 0.05 | 1.20, 0.04 | 1.6 0.0 0.2 | 174 |
| 728 | 1.70, 0.03 | 1.08, 0.05 | 1.25, 0.04 | 1.8 0.1 0.3 | 157 |
| 736 | 1.74, 0.03 | 1.14, 0.04 | 1.29, 0.03 | 1.9 0.1 0.4 | 143 |
| 744 | 1.78, 0.03 | 1.19, 0.04 | 1.34, 0.03 | 2.1 0.2 0.5 | 131 |
| 752 | 1.82, 0.03 | 1.23, 0.04 | 1.38, 0.03 | 2.2 0.3 0.6 | 121 |
| 760 | 1.85, 0.02 | 1.27, 0.03 | 1.41, 0.03 | 2.3 0.4 0.7 | 112 |

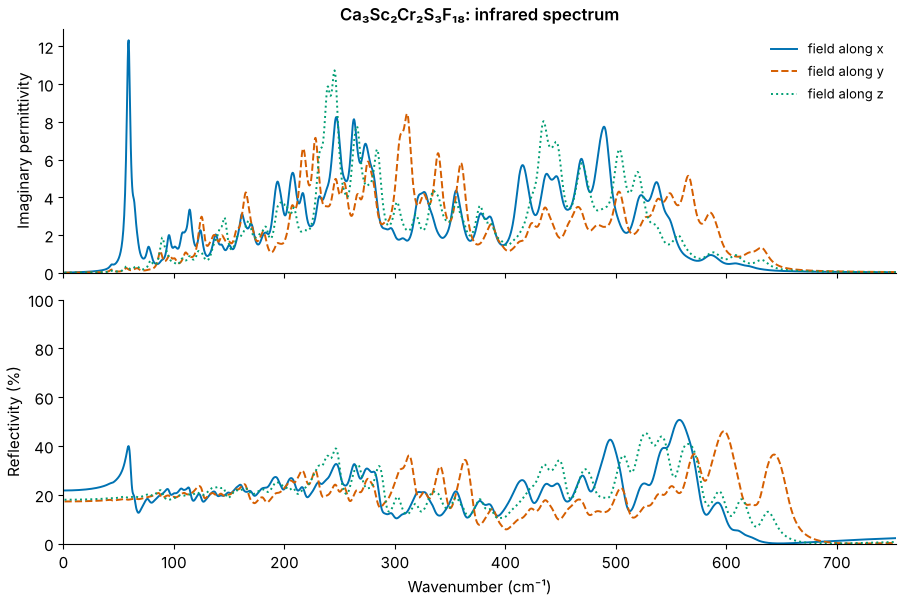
The imaginary permittivity (top) and the reflectivity at normal incidence (bottom) of polymorph F1 of Ca3Sc2Cr2S3F18, for light polarised along each Cartesian axis. Each line has an assumed width of 3 cm⁻¹ plus 2% of its frequency.

Without damping, the widest bands of negative permittivity are 549–565 cm⁻¹ along x; 632–654 cm⁻¹ along y; 566–578 cm⁻¹ along z.

## Error bars

The whole strength is 9219 ± 1 km/mol per formula unit. Worked out again, it changes by 0.3 with the field's response from the other k-mesh.

The error bars are numerical, and rounded up. They leave out the functional's own error, which is usually the larger, and all effects of temperature.

## Limits

Widths are assumed. Overtones, combinations, free carriers and the shifts that a powder's grains cause are left out.
